# Growing a film: the amorphous limit and substrates: K2Tl2Ag2Sn9Au3Cl27, polymorph S6

The nominal charges in K2Tl2Ag2Sn9Au3Cl27 are K +1, Tl +1, Ag +1, Sn +2, Au +1 and Cl -1.

Five copies of S1, of 135 atoms each, were melted in the learned potential at 1600 K, which is superheated and no melting point, and held there for 8 ps. Each liquid was relaxed as it stood, and also cooled from 1200 to 320 K at 27.5 K/ps and then relaxed.

To melt it, the crystal was expanded and heated in steps. The slowest element's mean square displacement in each step, as the median of the five, and then in each held liquid over its second half:
```
1200 K  2.48 Å²
1600 K  7.29 Å²
in the liquids: 10.8 12.0 15.2 18.5 15.1 Å²
```

Energies in meV/atom at 0 K. Strongest Bragg peak (S1 has 0.33; above 0.5 not counted as a glass, a test that a recrystallised sample would pass here). Share of the nominal anions bonded to another one.
```
melt  quench   E - E(S1)  V/V(S1)  Bragg peak  paired anions
   1  at once      +55.0     0.99        0.12           0.00
   2  at once      +57.2     1.01        0.12           0.00
   3  at once      +50.8     1.00        0.13           0.00
   4  at once      +49.7     0.98        0.11           0.00
   5  at once      +61.5     1.02        0.11           0.00
   1  cooled       +44.3     0.99        0.11           0.00
   2  cooled       +45.9     0.99        0.12           0.00
   3  cooled       +47.6     1.00        0.17           0.00
   4  cooled       +41.6     1.00        0.13           0.00
   5  cooled       +45.9     1.01        0.15           0.00
at once: 5 glasses, lowest +49.7, mean +54.8, standard deviation 4.8
cooled: 5 glasses, lowest +41.6, mean +45.1, standard deviation 2.3
```

The samples are small and were cooled in picoseconds, so a real amorphous film would lie lower, and the limit is an upper bound. The standard deviation is between melts, and leaves out the error of the potential. Only lattices were compared, with nothing calculated of the interface or of reactions at it. Matches in large cells often arise by chance.

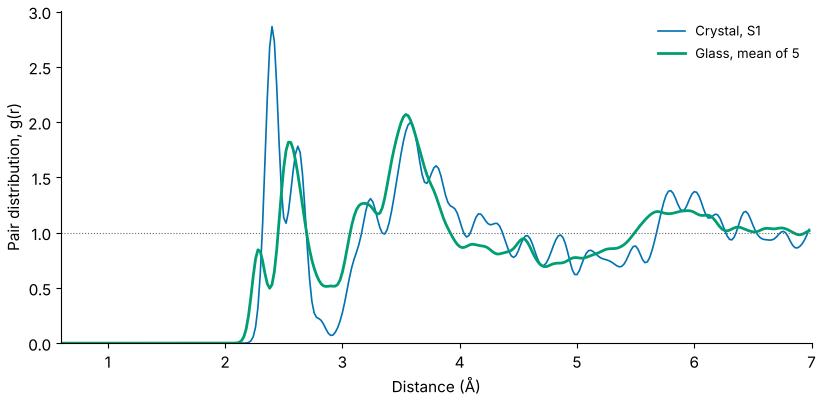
The pair distribution of all atoms in S1 and in the cooled glasses, broadened by 0.05 Å.

Each close polymorph's matches follow. Planes are indexed in the conventional cell on the first line, and a positive strain stretches the film.

```
S6: P1, a b c 10.208 10.571 12.808, angles 106.2 91.7 100.2, from DFT
substrates that match: 0 of 29
```

```
S2: P1, a b c 10.186 10.549 12.934, angles 106.7 91.3 100.1, from DFT
substrates that match: 0 of 29
```

```
F1: P1, a b c 10.240 10.582 12.797, angles 72.3 88.3 80.8, from DFT, at this ordering's positions with shared sites taken as one
substrates that match: 0 of 29
```

```
S153: P1, a b c 9.845 11.426 11.912, angles 78.4 83.3 77.7, from DFT
substrates that match: 0 of 29
```

```
S156: P1, a b c 9.577 11.449 11.965, angles 83.1 84.9 80.1, from DFT
substrate  face        film plane  cells, film:substrate  area (Å²)  film's strains (%)
MgO        (0 0 1)     (0 1 0)                      1:13      113.9  +2.17 -2.29
substrates that match: 1 of 29
```

```
S13: P1, a b c 10.187 10.553 12.743, angles 105.4 91.1 97.1, from DFT
substrates that match: 0 of 29
```

```
S25: P1, a b c 10.031 10.635 12.930, angles 107.8 91.0 97.8, from DFT
substrates that match: 0 of 29
```

```
S168: P1, a b c 9.515 11.591 11.972, angles 82.9 84.6 80.3, from DFT
substrate  face        film plane  cells, film:substrate  area (Å²)  film's strains (%)
MgO        (0 0 1)     (0 1 0)                      1:13      113.9  +2.25 -1.75
substrates that match: 1 of 29
```

```
S27: P1, a b c 9.901 10.851 12.701, angles 102.2 99.7 93.2, from DFT
substrates that match: 0 of 29
```

```
S35: P1, a b c 9.969 10.849 12.771, angles 102.7 96.8 96.2, from DFT
substrate  face        film plane  cells, film:substrate  area (Å²)  film's strains (%)
Cu         (1 1 1)     (0 0 1)                      1:20      109.8  +1.40 +0.70
substrates that match: 1 of 29
```

```
S37: P1, a b c 10.326 10.511 12.964, angles 94.0 106.5 98.9, from DFT
substrate  face        film plane  cells, film:substrate  area (Å²)  film's strains (%)
GaAs       (1 1 1)     (0 0 1)                       1:8      110.6  +2.63 +0.45
Ge         (1 1 1)     (0 0 1)                       1:8      110.7  +2.72 +0.54
substrates that match: 2 of 29
```

Those substrates' conventional cells, in Å, as relaxed in r²SCAN+rVV10:
```
MgO      Fm-3m     4.187 4.187 4.187
Cu       Fm-3m     3.561 3.561 3.561
GaAs     F-43m     5.649 5.649 5.649
Ge       Fd-3m     5.654 5.654 5.654
```
